# Elastic constants: BaReMo5, polymorph F1 (part 2 of 2)

Calculated with VASP (r²SCAN+rVV10).

BaReMo5 is treated as an alloy, with no charges.

## Elastic constants of BaReMo5, polymorph F1

Strain 2 is ε₃ = 2%, ε₆ = 3%.

```
point 1
DAV:  46    -0.128181973974E+04   -0.30201E-06   -0.59228E-06 14130   0.109E-02
   1 F= -.12818197E+04 E0= -.12818197E+04  d E =0.000000E+00
  in kB     -26.96027   -26.96027   -56.95523   -25.60682     0.00000     0.00000
  largest force 369.7 meV/Å
point 2
DAV:  21    -0.128203022800E+04    0.12210E-05   -0.29548E-06 12645   0.116E-02
   1 F= -.12820302E+04 E0= -.12820302E+04  d E =0.000000E+00
  in kB     -16.90238   -16.90238   -32.35805   -25.34463     0.00000     0.00000
  largest force 139.0 meV/Å
point 3
DAV:  21    -0.128209884578E+04    0.10382E-05   -0.15295E-05 18630   0.218E-02
   1 F= -.12820988E+04 E0= -.12820988E+04  d E =0.000000E+00
  in kB      -6.56440    -6.56440    -5.00083   -25.50899     0.00000     0.00000
  largest force 60.2 meV/Å
point 4
DAV:  17    -0.128210099776E+04    0.16737E-05   -0.11082E-05 15300   0.168E-02
   1 F= -.12821010E+04 E0= -.12821010E+04  d E =0.000000E+00
  in kB      -8.25108    -8.25108    -9.77399   -25.46049     0.00000     0.00000
  largest force 11.0 meV/Å
point 5
DAV:  14    -0.128210116324E+04   -0.25061E-06   -0.14355E-06  9750   0.676E-03
   1 F= -.12821012E+04 E0= -.12821012E+04  d E =0.000000E+00
  in kB      -8.07872    -8.07872    -9.39705   -25.46325     0.00000     0.00000
  largest force 6.0 meV/Å
point 6
DAV:  14    -0.128210110097E+04   -0.10195E-06   -0.89871E-07  9405   0.567E-03
   1 F= -.12821011E+04 E0= -.12821011E+04  d E =0.000000E+00
  in kB      -8.18411    -8.18411    -9.68513   -25.46028     0.00000     0.00000
  largest force 13.1 meV/Å
point 7
DAV:  14    -0.128210117821E+04   -0.12464E-06   -0.11351E-06  9510   0.639E-03
   1 F= -.12821012E+04 E0= -.12821012E+04  d E =0.000000E+00
  in kB      -8.09604    -8.09604    -9.43369   -25.46394     0.00000     0.00000
  largest force 6.2 meV/Å
point 8
DAV:  14    -0.128210114815E+04   -0.19262E-06   -0.11850E-06  9510   0.669E-03
   1 F= -.12821011E+04 E0= -.12821011E+04  d E =0.000000E+00
  in kB      -8.11597    -8.11597    -9.48135   -25.46323     0.00000     0.00000
  largest force 9.7 meV/Å
point 9
DAV:  14    -0.128210117133E+04   -0.12251E-06   -0.16247E-06  9510   0.715E-03
   1 F= -.12821012E+04 E0= -.12821012E+04  d E =0.000000E+00
  in kB      -8.08840    -8.08840    -9.43059   -25.46424     0.00000     0.00000
  largest force 7.3 meV/Å
point 10
DAV:  93    -0.128210116324E+04    0.40095E-06   -0.14604E-05 16665   0.163E-02
   1 F= -.12821012E+04 E0= -.12821012E+04  d E =0.000000E+00
  in kB      -8.07054    -8.07054    -9.35554   -25.45916     0.00000     0.00000
  largest force 6.6 meV/Å
point 11
DAV:  14    -0.128210125640E+04   -0.19008E-06   -0.24525E-06 11205   0.106E-02
   1 F= -.12821013E+04 E0= -.12821013E+04  d E =0.000000E+00
  in kB      -7.65895    -7.65895    -8.23699   -25.47573     0.00000     0.00000
  largest force 6.1 meV/Å
point 12
DAV:  14    -0.128210124450E+04   -0.86584E-07   -0.12132E-06  9675   0.716E-03
   1 F= -.12821012E+04 E0= -.12821012E+04  d E =0.000000E+00
  in kB      -7.91515    -7.91515    -8.95793   -25.46938     0.00000     0.00000
  largest force 7.3 meV/Å
point 13
DAV:  14    -0.128210127585E+04   -0.90877E-07   -0.21934E-06  9645   0.967E-03
   1 F= -.12821013E+04 E0= -.12821013E+04  d E =0.000000E+00
  in kB      -7.73903    -7.73903    -8.48534   -25.47422     0.00000     0.00000
  largest force 6.7 meV/Å
point 14
DAV:  63    -0.128210128456E+04   -0.46758E-06   -0.57018E-06 13620   0.120E-02
   1 F= -.12821013E+04 E0= -.12821013E+04  d E =0.000000E+00
  in kB      -7.69396    -7.69396    -8.39871   -25.47870     0.00000     0.00000
  largest force 6.2 meV/Å
point 15
DAV:  56    -0.128210125295E+04    0.47281E-06   -0.66992E-06 13395   0.132E-02
   1 F= -.12821013E+04 E0= -.12821013E+04  d E =0.000000E+00
  in kB      -7.67244    -7.67244    -8.34674   -25.47592     0.00000     0.00000
  largest force 5.6 meV/Å
point 16
DAV:  14    -0.128210125230E+04   -0.32713E-07   -0.23241E-07 10530   0.319E-03
   1 F= -.12821013E+04 E0= -.12821013E+04  d E =0.000000E+00
  in kB      -7.65021    -7.65021    -8.26564   -25.47507     0.00000     0.00000
  largest force 4.7 meV/Å
```

The last point's cell, positions and forces are:

```
  volume of cell :      925.56
      direct lattice vectors                 reciprocal lattice vectors
     4.428520800  0.066427800  0.000000000     0.225859852 -0.003387897  0.000000000
     0.066427800  4.428520800  0.000000000    -0.003387897  0.225859852  0.000000000
     0.000000000  0.000000000 47.204640400     0.000000000  0.000000000  0.021184358

 POSITION                                       TOTAL-FORCE (eV/Angst)
 -----------------------------------------------------------------------------------
      2.21426      0.03321     38.21004         0.000000     -0.000000     -0.000761
      2.21426      0.03321     41.37392        -0.000000      0.000000      0.004200
      2.21426      0.03321     35.07614         0.000000      0.000000     -0.002391
      0.00000      0.00000     36.69061        -0.000000     -0.000000     -0.004667
      2.21426      0.03321     28.79107        -0.000000      0.000000      0.001006
      0.00000      0.00000     30.36833        -0.000000     -0.000000     -0.000307
      2.21426      0.03321     31.93401        -0.000000     -0.000000     -0.000074
      0.00000      0.00000     24.08255        -0.000000     -0.000000     -0.001534
      2.21426      0.03321     25.64930        -0.000000      0.000000      0.001287
      2.21426      0.03321     19.35284         0.000000     -0.000000     -0.000651
      0.00000      0.00000     20.94605        -0.000000     -0.000000     -0.001896
      2.21426      0.03321     22.49699         0.000000     -0.000000     -0.001405
      0.03321      2.21426     16.18724         0.000000     -0.000000     -0.000176
      2.21426      0.03321     16.18724         0.000000     -0.000000     -0.000176
      0.00000      0.00000     17.83270        -0.000000     -0.000000      0.000137
      0.03321      2.21426     38.21004        -0.000000      0.000000     -0.000761
      2.24747      2.24747     39.72808        -0.000000      0.000000      0.003426
      0.03321      2.21426     41.37392         0.000000     -0.000000      0.004200
      2.24747      2.24747     33.49148         0.000000     -0.000000      0.000869
      0.03321      2.21426     35.07614         0.000000      0.000000     -0.002391
      2.24747      2.24747     36.61981        -0.000000     -0.000000     -0.003351
      0.03321      2.21426     28.79107        -0.000000     -0.000000      0.001006
      2.24747      2.24747     30.35873        -0.000000     -0.000000     -0.000385
      0.03321      2.21426     31.93401         0.000000     -0.000000     -0.000074
      2.24747      2.24747     24.05727        -0.000000     -0.000000     -0.000866
      0.03321      2.21426     25.64930        -0.000000     -0.000000      0.001287
      2.24747      2.24747     27.21300        -0.000000     -0.000000      0.001132
      0.03321      2.21426     19.35284        -0.000000      0.000000     -0.000651
      2.24747      2.24747     20.88227        -0.000000     -0.000000     -0.001729
      0.03321      2.21426     22.49699        -0.000000      0.000000     -0.001405
      2.24747      2.24747      0.12220         0.000000     -0.000000     -0.000613
      2.24747      2.24747      6.88926        -0.000000      0.000000     -0.000219
      2.24747      2.24747     13.32746         0.000000      0.000000      0.001026
      0.00000      0.00000     44.22954        -0.000000      0.000000      0.000495
      0.00000      0.00000      3.46984        -0.000000     -0.000000      0.000048
      0.00000      0.00000     10.23480        -0.000000     -0.000000     -0.000880
      0.00000      0.00000     39.87961        -0.000000     -0.000000      0.002483
      0.00000      0.00000     33.52075        -0.000000     -0.000000     -0.000755
      0.00000      0.00000     27.22543        -0.000000     -0.000000      0.000644
      0.00000      0.00000     14.91670        -0.000000     -0.000000      0.002015
      2.24747      2.24747     42.64330        -0.000000     -0.000000      0.002342
      2.24747      2.24747     17.68121        -0.000000     -0.000000      0.000517
 -----------------------------------------------------------------------------------
    total drift:                               -0.000000     -0.000000     -0.001876
```

Strain 2 reversed is ε₃ = −2%, ε₆ = −3%.

```
point 1
DAV:  45    -0.128175600187E+04   -0.14001E-05   -0.54379E-06 14565   0.955E-03
   1 F= -.12817560E+04 E0= -.12817560E+04  d E =0.000000E+00
  in kB      20.47434    20.47434    58.93584    26.83606     0.00000     0.00000
  largest force 533.2 meV/Å
point 2
DAV:  21    -0.128199489480E+04    0.38446E-07   -0.52969E-06 14340   0.127E-02
   1 F= -.12819949E+04 E0= -.12819949E+04  d E =0.000000E+00
  in kB       9.59115     9.59115    29.10864    27.25507     0.00000     0.00000
  largest force 145.3 meV/Å
point 3
DAV:  22    -0.128208421476E+04   -0.83129E-06   -0.45797E-06 13050   0.102E-02
   1 F= -.12820842E+04 E0= -.12820842E+04  d E =0.000000E+00
  in kB      -0.39888    -0.39888     2.00573    27.16332     0.00000     0.00000
  largest force 40.1 meV/Å
point 4
DAV:  14    -0.128208491879E+04   -0.58819E-07   -0.25813E-06 11235   0.101E-02
   1 F= -.12820849E+04 E0= -.12820849E+04  d E =0.000000E+00
  in kB      -0.99942    -0.99942     0.37714    27.18038     0.00000     0.00000
  largest force 6.2 meV/Å
point 5
DAV:  14    -0.128208493266E+04   -0.18175E-07   -0.74080E-07  9645   0.574E-03
   1 F= -.12820849E+04 E0= -.12820849E+04  d E =0.000000E+00
  in kB      -0.97528    -0.97528     0.47184    27.18532     0.00000     0.00000
  largest force 6.4 meV/Å
point 6
DAV:  14    -0.128208486833E+04   -0.36496E-07   -0.66639E-07 10530   0.585E-03
   1 F= -.12820849E+04 E0= -.12820849E+04  d E =0.000000E+00
  in kB      -1.09966    -1.09966     0.09217    27.19768     0.00000     0.00000
  largest force 18.5 meV/Å
point 7
DAV:  14    -0.128208495443E+04   -0.11934E-06   -0.70424E-07 10065   0.504E-03
   1 F= -.12820850E+04 E0= -.12820850E+04  d E =0.000000E+00
  in kB      -1.03434    -1.03434     0.29104    27.18835     0.00000     0.00000
  largest force 5.1 meV/Å
point 8
DAV:  14    -0.128208497139E+04   -0.88025E-07   -0.44695E-07  9375   0.452E-03
   1 F= -.12820850E+04 E0= -.12820850E+04  d E =0.000000E+00
  in kB      -1.12968    -1.12968     0.04951    27.18846     0.00000     0.00000
  largest force 5.1 meV/Å
point 9
DAV:  14    -0.128208496730E+04    0.58237E-07   -0.35675E-07  9390   0.402E-03
   1 F= -.12820850E+04 E0= -.12820850E+04  d E =0.000000E+00
  in kB      -1.10035    -1.10035     0.12630    27.18994     0.00000     0.00000
  largest force 3.6 meV/Å
point 10
DAV:  14    -0.128208496737E+04   -0.83528E-08   -0.13250E-07  9390   0.235E-03
   1 F= -.12820850E+04 E0= -.12820850E+04  d E =0.000000E+00
  in kB      -1.10470    -1.10470     0.12010    27.18991     0.00000     0.00000
  largest force 2.2 meV/Å
```

The last point's cell, positions and forces are:

```
  volume of cell :      889.26
      direct lattice vectors                 reciprocal lattice vectors
     4.428520800 -0.066427800  0.000000000     0.225859852  0.003387897 -0.000000000
    -0.066427800  4.428520800 -0.000000000     0.003387897  0.225859852 -0.000000000
     0.000000000  0.000000000 45.353478000     0.000000000  0.000000000  0.022049026

 POSITION                                       TOTAL-FORCE (eV/Angst)
 -----------------------------------------------------------------------------------
      2.21426     -0.03321     37.06550         0.000000     -0.000000     -0.000453
      2.21426     -0.03321     40.22352         0.000000      0.000000      0.001071
      2.21426     -0.03321     33.93707         0.000000      0.000000     -0.000726
      0.00000      0.00000     35.54815         0.000000      0.000000     -0.001775
      2.21426     -0.03321     27.66184         0.000000     -0.000000      0.000774
      0.00000      0.00000     29.23565         0.000000     -0.000000      0.002238
      2.21426     -0.03321     30.79994         0.000000      0.000000      0.000635
      0.00000      0.00000     22.96009         0.000000     -0.000000      0.000908
      2.21426     -0.03321     24.52428         0.000000     -0.000000      0.000944
      2.21426     -0.03321     18.23983         0.000000     -0.000000     -0.000224
      0.00000      0.00000     19.82777         0.000000     -0.000000     -0.001979
      2.21426     -0.03321     21.37801         0.000000     -0.000000     -0.001288
     -0.03321      2.21426     15.08064        -0.000000      0.000000     -0.000257
      2.21426     -0.03321     15.08064        -0.000000      0.000000     -0.000257
      0.00000      0.00000     16.72024         0.000000      0.000000     -0.000737
     -0.03321      2.21426     37.06550         0.000000     -0.000000     -0.000453
      2.18105      2.18105     38.58385         0.000000     -0.000000     -0.001399
     -0.03321      2.21426     40.22352        -0.000000     -0.000000      0.001071
      2.18105      2.18105     32.35645         0.000000     -0.000000     -0.000227
     -0.03321      2.21426     33.93707         0.000000      0.000000     -0.000726
      2.18105      2.18105     35.48039         0.000000      0.000000      0.000007
     -0.03321      2.21426     27.66184         0.000000     -0.000000      0.000774
      2.18105      2.18105     29.22625         0.000000     -0.000000      0.000968
     -0.03321      2.21426     30.79994        -0.000000     -0.000000      0.000635
      2.18105      2.18105     22.93533         0.000000      0.000000     -0.000222
     -0.03321      2.21426     24.52428        -0.000000     -0.000000      0.000944
      2.18105      2.18105     26.08667         0.000000     -0.000000      0.000692
     -0.03321      2.21426     18.23983         0.000000     -0.000000     -0.000224
      2.18105      2.18105     19.76602         0.000000     -0.000000     -0.000787
     -0.03321      2.21426     21.37801         0.000000     -0.000000     -0.001288
      2.18105      2.18105      0.35585        -0.000000     -0.000000     -0.000142
      2.18105      2.18105      6.54065         0.000000      0.000000      0.000465
      2.18105      2.18105     12.30066        -0.000000      0.000000      0.000271
      0.00000      0.00000     43.00335        -0.000000      0.000000      0.000489
      0.00000      0.00000      3.41181         0.000000     -0.000000      0.000632
      0.00000      0.00000      9.59743        -0.000000     -0.000000      0.000654
      0.00000      0.00000     38.73409         0.000000     -0.000000      0.000733
      0.00000      0.00000     32.38308         0.000000     -0.000000      0.000246
      0.00000      0.00000     26.09904         0.000000     -0.000000     -0.001182
      0.00000      0.00000     13.80797         0.000000     -0.000000     -0.001305
      2.18105      2.18105     41.49582         0.000000      0.000000      0.001291
      2.18105      2.18105     16.56821         0.000000     -0.000000     -0.000791
 -----------------------------------------------------------------------------------
    total drift:                               -0.000000     -0.000000     -0.006147
```

### From the stresses to their changes

With a finite basis, VASP's normal stresses carry an offset, which its energies don't, and which falls as one over the volume. It can be read from any strain that changes the volume, provided that both its cells settled and stayed in the same state. Between the two signs, Simpson's rule gives the work per volume as (σ₊ + 4σ₀ + σ₋)·ε/3, and the excess of that over the rise in energy per volume, divided by the change in relative volume, is the offset.

| strain | work (MPa) | rise in energy (MPa) | change in relative volume | offset (GPa) |
| --- | --- | --- | --- | --- |
| 1 | 17.38 | -1.65 | 0.040 | 0.476 |
| 2 | 18.07 | -2.87 | 0.040 | 0.524 |

Their median, 0.500 GPa, times the unstrained volume over the cell's own, is taken off every normal stress from here on. The values span 0.048 GPa. That leaves the unstrained cell with a stress of -0.024 -0.024 0.039 0.000 0.000 0.000 GPa.

Strain 1. Less the offset, the relaxed stress is 4.705 1.913 0.262 0.524 0.000 0.000 GPa, and the opposite strain's -4.876 -1.950 -0.421 -0.606 0.000 0.000. Half their difference is 4.790 1.932 0.341 0.565 0.000 0.000 GPa. From the first points, with the atoms clamped, it is 5.742 2.770 2.373 2.135 0.000 0.000 GPa. The atoms relaxed away from where the strain put them. Taking half the difference between the two signs, the root mean square and the largest shift of each element are, in mÅ: Mo 196.7 and 332.1; Ba 245.3 and 352.7; Re 262.7 and 344.6.

Strain 2. Less the offset, the relaxed stress is 0.275 0.275 0.336 0.000 0.000 2.548 GPa, and the opposite strain's -0.400 -0.400 -0.522 0.000 0.000 -2.719. Half their difference is 0.337 0.337 0.429 0.000 0.000 2.633 GPa. From the first points, with the atoms clamped, it is 2.382 2.382 5.805 0.000 0.000 2.622 GPa. The atoms relaxed away from where the strain put them. Taking half the difference between the two signs, the root mean square and the largest shift of each element are, in mÅ: Mo 146.4 and 240.7; Ba 166.1 and 259.2; Re 201.4 and 267.6.

### Checks

The energies give a second estimate of each strain's stiffness, ε·Cε/|ε|², which owes nothing to the stresses. It can be much noisier, since the number of plane waves changes in steps with the cell, and so is only a check against gross errors. The sag is the work done on a cell, by the trapezoid rule, less its rise in energy, as a mean over the two signs. It is near zero if the response is linear, and large if the atoms or electrons fell into another state.

| strain | stiffness from the stresses (GPa) | from the energies (GPa) | mean sag (meV/atom) | largest shift of an atom (mÅ) | largest stress that the fit misses (GPa) |
| --- | --- | --- | --- | --- | --- |
| 1 | 86.7 | 85.2 | 0.139 | 358.3 | 0.003 |
| 2 | 67.4 | 65.4 | 0.176 | 271.4 | 0.001 |

To test the strain's size, strain 2 was repeated at half of it.

For ε₃ = 1%, ε₆ = 1.5%, the points were:

```
point 1
DAV:  74    -0.128220277812E+04    0.22548E-06   -0.72485E-06 12675   0.990E-03
   1 F= -.12822028E+04 E0= -.12822028E+04  d E =0.000000E+00
  in kB     -16.36253   -16.36253   -32.32321   -11.83093     0.00000     0.00000
  largest force 188.8 meV/Å
point 2
DAV:  21    -0.128227469775E+04    0.70594E-06   -0.10764E-05 17055   0.167E-02
   1 F= -.12822747E+04 E0= -.12822747E+04  d E =0.000000E+00
  in kB      -5.86473    -5.86473    -4.16224   -12.30488     0.00000     0.00000
  largest force 46.6 meV/Å
point 3
DAV:  17    -0.128227609941E+04    0.13884E-06   -0.20030E-06 11175   0.928E-03
   1 F= -.12822761E+04 E0= -.12822761E+04  d E =0.000000E+00
  in kB      -6.56876    -6.56876    -6.82862   -12.31253     0.00000     0.00000
  largest force 15.0 meV/Å
point 4
DAV:  35    -0.128227614392E+04    0.39345E-05   -0.12917E-05 11550   0.173E-02
   1 F= -.12822761E+04 E0= -.12822761E+04  d E =0.000000E+00
  in kB      -6.56032    -6.56032    -6.72150   -12.29332     0.00000     0.00000
  largest force 14.2 meV/Å
point 5
DAV:  79    -0.128227609774E+04    0.45185E-06   -0.69250E-06 13530   0.114E-02
   1 F= -.12822761E+04 E0= -.12822761E+04  d E =0.000000E+00
  in kB      -6.63115    -6.63115    -7.01805   -12.30123     0.00000     0.00000
  largest force 15.4 meV/Å
point 6
DAV:  58    -0.128227612473E+04    0.24925E-06   -0.18853E-05 16785   0.206E-02
   1 F= -.12822761E+04 E0= -.12822761E+04  d E =0.000000E+00
  in kB      -6.54031    -6.54031    -6.66977   -12.34182     0.00000     0.00000
  largest force 5.8 meV/Å
point 7
DAV:   9    -0.128227613406E+04    0.38513E-06   -0.95124E-06 15495   0.187E-02
   1 F= -.12822761E+04 E0= -.12822761E+04  d E =0.000000E+00
  in kB      -6.62803    -6.62803    -6.89816   -12.30845     0.00000     0.00000
  largest force 4.7 meV/Å
point 8
DAV:  19    -0.128218541542E+04    0.93372E-06   -0.32310E-06 12450   0.104E-02
   1 F= -.12821854E+04 E0= -.12821854E+04  d E =0.000000E+00
  in kB     -10.12060   -10.12060   -15.82367   -12.12691     0.00000     0.00000
  largest force 671.0 meV/Å
point 9
DAV:  20    -0.128227610763E+04    0.73052E-06   -0.48075E-06 12840   0.132E-02
   1 F= -.12822761E+04 E0= -.12822761E+04  d E =0.000000E+00
  in kB      -6.61968    -6.61968    -6.83452   -12.29976     0.00000     0.00000
  largest force 6.7 meV/Å
point 10
DAV:  17    -0.128227574715E+04   -0.79439E-07   -0.55054E-06  9825   0.663E-03
   1 F= -.12822757E+04 E0= -.12822757E+04  d E =0.000000E+00
  in kB      -6.91609    -6.91609    -7.61188   -12.27076     0.00000     0.00000
  largest force 39.1 meV/Å
point 11
DAV:  15    -0.128227609030E+04   -0.44714E-06   -0.16252E-06 10530   0.743E-03
   1 F= -.12822761E+04 E0= -.12822761E+04  d E =0.000000E+00
  in kB      -6.82171    -6.82171    -7.12083   -12.27814     0.00000     0.00000
  largest force 11.1 meV/Å
point 12
DAV:  14    -0.128227608995E+04    0.57524E-06   -0.24803E-06 10530   0.642E-03
   1 F= -.12822761E+04 E0= -.12822761E+04  d E =0.000000E+00
  in kB      -6.82281    -6.82281    -7.13436   -12.28003     0.00000     0.00000
  largest force 9.5 meV/Å
point 13
DAV:  14    -0.128227601082E+04    0.24791E-06   -0.23116E-06 10275   0.684E-03
   1 F= -.12822760E+04 E0= -.12822760E+04  d E =0.000000E+00
  in kB      -6.84904    -6.84904    -7.21713   -12.32315     0.00000     0.00000
  largest force 14.7 meV/Å
point 14
DAV:  14    -0.128227609766E+04   -0.16141E-05   -0.13334E-05 19290   0.115E-02
   1 F= -.12822761E+04 E0= -.12822761E+04  d E =0.000000E+00
  in kB      -6.65702    -6.65702    -7.03604   -12.32741     0.00000     0.00000
  largest force 9.9 meV/Å
point 15
DAV:  14    -0.128227599151E+04   -0.15611E-05   -0.55578E-06 10800   0.107E-02
   1 F= -.12822760E+04 E0= -.12822760E+04  d E =0.000000E+00
  in kB      -6.80695    -6.80695    -7.10046   -12.25284     0.00000     0.00000
  largest force 25.0 meV/Å
point 16
DAV:  14    -0.128227611916E+04    0.43859E-06   -0.23388E-06 10740   0.977E-03
   1 F= -.12822761E+04 E0= -.12822761E+04  d E =0.000000E+00
  in kB      -6.75033    -6.75033    -7.01823   -12.29573     0.00000     0.00000
  largest force 6.7 meV/Å
point 17
DAV:  14    -0.128227606531E+04    0.31611E-06   -0.22585E-06 10440   0.882E-03
   1 F= -.12822761E+04 E0= -.12822761E+04  d E =0.000000E+00
  in kB      -6.69378    -6.69378    -7.04949   -12.27777     0.00000     0.00000
  largest force 18.4 meV/Å
point 18
DAV:  14    -0.128227612274E+04   -0.91338E-06   -0.16194E-06  9645   0.671E-03
   1 F= -.12822761E+04 E0= -.12822761E+04  d E =0.000000E+00
  in kB      -6.77291    -6.77291    -7.02344   -12.28371     0.00000     0.00000
  largest force 5.3 meV/Å
point 19
DAV:  62    -0.128227616704E+04   -0.11467E-05   -0.92455E-06 15390   0.148E-02
   1 F= -.12822762E+04 E0= -.12822762E+04  d E =0.000000E+00
  in kB      -6.56178    -6.56178    -6.90270   -12.36132     0.00000     0.00000
  largest force 10.0 meV/Å
point 20
DAV:  16    -0.128227609624E+04    0.11340E-05   -0.54410E-06 12120   0.128E-02
   1 F= -.12822761E+04 E0= -.12822761E+04  d E =0.000000E+00
  in kB      -6.39292    -6.39292    -6.32004   -12.30108     0.00000     0.00000
  largest force 12.7 meV/Å
point 21
DAV:  14    -0.128227611497E+04   -0.76208E-07   -0.46423E-06 11340   0.986E-03
   1 F= -.12822761E+04 E0= -.12822761E+04  d E =0.000000E+00
  in kB      -6.56227    -6.56227    -6.84955   -12.30369     0.00000     0.00000
  largest force 10.1 meV/Å
point 22
DAV:  14    -0.128227611553E+04   -0.46671E-06   -0.28944E-06  9735   0.103E-02
   1 F= -.12822761E+04 E0= -.12822761E+04  d E =0.000000E+00
  in kB      -6.50829    -6.50829    -6.60470   -12.31194     0.00000     0.00000
  largest force 9.5 meV/Å
point 23
DAV:  14    -0.128227611699E+04    0.65853E-06   -0.30956E-07 10425   0.371E-03
   1 F= -.12822761E+04 E0= -.12822761E+04  d E =0.000000E+00
  in kB      -6.64312    -6.64312    -6.63218   -12.27947     0.00000     0.00000
  largest force 2.4 meV/Å
point 24
DAV:  14    -0.128227611452E+04   -0.52052E-06   -0.53701E-07 10365   0.485E-03
   1 F= -.12822761E+04 E0= -.12822761E+04  d E =0.000000E+00
  in kB      -6.62220    -6.62220    -6.61159   -12.28949     0.00000     0.00000
  largest force 2.3 meV/Å
```

For ε₃ = −1%, ε₆ = −1.5%, the points were:

```
point 1
DAV:  54    -0.128219390374E+04   -0.41154E-06   -0.46862E-06 13695   0.836E-03
   1 F= -.12821939E+04 E0= -.12821939E+04  d E =0.000000E+00
  in kB       7.24873     7.24873    25.60885    13.19472     0.00000     0.00000
  largest force 251.8 meV/Å
point 2
DAV:  21    -0.128227259673E+04   -0.36284E-06   -0.68353E-06 14955   0.103E-02
   1 F= -.12822726E+04 E0= -.12822726E+04  d E =0.000000E+00
  in kB      -3.74239    -3.74239    -3.84182    12.83918     0.00000     0.00000
  largest force 32.8 meV/Å
point 3
DAV:  12    -0.128227337808E+04   -0.37452E-06   -0.11213E-05 17295   0.182E-02
   1 F= -.12822734E+04 E0= -.12822734E+04  d E =0.000000E+00
  in kB      -3.29668    -3.29668    -2.86811    12.86332     0.00000     0.00000
  largest force 11.9 meV/Å
point 4
DAV:  11    -0.128227328548E+04    0.69878E-07   -0.15028E-05 19290   0.231E-02
   1 F= -.12822733E+04 E0= -.12822733E+04  d E =0.000000E+00
  in kB      -3.54549    -3.54549    -3.76489    12.85668     0.00000     0.00000
  largest force 14.8 meV/Å
point 5
DAV:  14    -0.128227340874E+04    0.41295E-06   -0.75955E-07  9660   0.665E-03
   1 F= -.12822734E+04 E0= -.12822734E+04  d E =0.000000E+00
  in kB      -3.35882    -3.35882    -3.13575    12.85335     0.00000     0.00000
  largest force 5.5 meV/Å
point 6
DAV:  14    -0.128227340522E+04   -0.26339E-07   -0.24996E-07  9360   0.314E-03
   1 F= -.12822734E+04 E0= -.12822734E+04  d E =0.000000E+00
  in kB      -3.39958    -3.39958    -3.26415    12.85524     0.00000     0.00000
  largest force 4.8 meV/Å
point 7
DAV:  14    -0.128227342257E+04   -0.98953E-09   -0.22094E-07  9375   0.331E-03
   1 F= -.12822734E+04 E0= -.12822734E+04  d E =0.000000E+00
  in kB      -3.35417    -3.35417    -3.15115    12.85399     0.00000     0.00000
  largest force 2.5 meV/Å
point 8
DAV:  14    -0.128227342252E+04   -0.37267E-07   -0.12294E-07  9375   0.230E-03
   1 F= -.12822734E+04 E0= -.12822734E+04  d E =0.000000E+00
  in kB      -3.35376    -3.35376    -3.15021    12.85396     0.00000     0.00000
  largest force 2.6 meV/Å
```

Less the offset, the relaxed stress is 0.167 0.167 0.166 0.000 0.000 1.229 GPa, and the opposite strain's -0.170 -0.170 -0.190 0.000 0.000 -1.285. Half their difference is 0.168 0.168 0.178 0.000 0.000 1.257 GPa. Doubled, that is 0.337 0.337 0.356 0.000 0.000 2.514 GPa, against the whole strain's 0.337 0.337 0.429 0.000 0.000 2.633. The difference has a part of 0.0247 GPa that is common to the three normal stresses, and at most 0.1189 GPa besides. The first is read as noise in the pressure, which any strain would have, and over a normal strain of 2% it is 1.23 GPa in a constant. The second holds noise as well as any curvature, and over the whole strain's smallest component, 2%, it is 5.95 GPa.

### The tensor

A least-squares fit of a tensor with the crystal's symmetry to all these stresses has 2 to spare. It leaves at most 0.13 GPa unexplained in a constant, and a standard deviation of 0.11 GPa. With the atoms relaxed it is, in GPa:

```
   239.5     96.6     16.9      0.0      0.0      0.0
    96.6    239.5     16.9      0.0      0.0      0.0
    16.9     16.9     21.5      0.0      0.0      0.0
     0.0      0.0      0.0     18.8      0.0      0.0
     0.0      0.0      0.0      0.0     18.8      0.0
     0.0      0.0      0.0      0.0      0.0     87.8
```

With the atoms clamped it is:

```
   287.1    138.5    118.9      0.0      0.0      0.0
   138.5    287.1    118.9      0.0      0.0      0.0
   118.9    118.9    290.2      0.0      0.0      0.0
     0.0      0.0      0.0     71.2      0.0      0.0
     0.0      0.0      0.0      0.0     71.2      0.0
     0.0      0.0      0.0      0.0      0.0     87.4
```

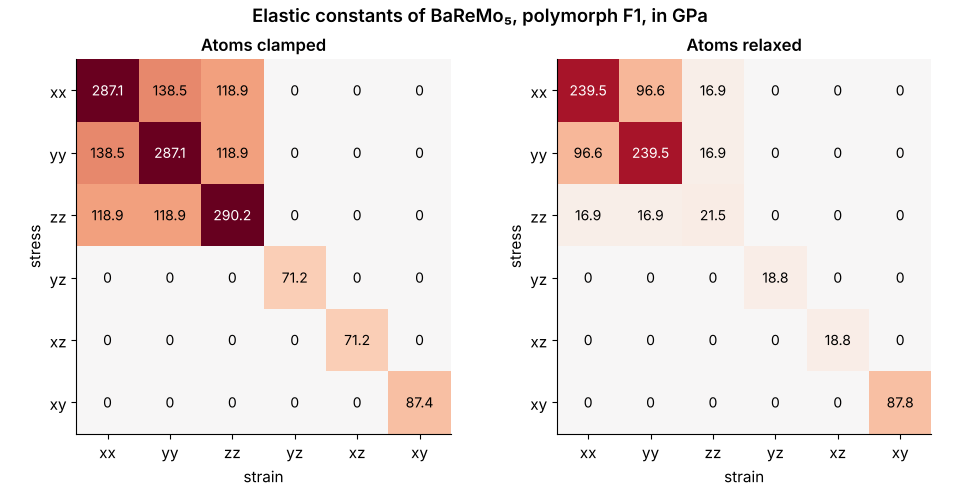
The elastic constants of polymorph F1 in GPa, with the atoms carried along by the strain (left) and after they relax (right). The atoms' own relaxation lowers the diagonal constants by up to 93%, but leaves C₆₆ unchanged within its error.

The error bar of a constant is taken as the root of the summed squares of the fit's scatter and the change with the size of the strain, which is √(0.11² + 5.95²) = 5.95 GPa. A constant with an index of 1, 2 or 3 also has the noise in the pressure, which makes √(5.95² + 1.23²) = 6.07 GPa. It covers those alone, as far as the runs here test them. It leaves out the k-mesh, which wasn't tested, the cutoff, the Fourier grids, the limit on forces, the stress left in the unstrained cell, the functional's error and the effect of temperature.

A crystal is mechanically stable if every strain costs energy, which needs all six eigenvalues to be positive in Kelvin's form, where each shear's row and column is multiplied by √2. They are 19.7, 37.7, 37.7, 142.9, 175.5 and 337.9 GPa. It is mechanically stable, since the tensor's least eigenvalue is 19.7 GPa, for a strain in the proportions ε₁ = −0.05, ε₂ = −0.05, ε₃ = 1. This tests uniform strains only. The atoms relax within each strained cell's own size and symmetry, so an unstable vibration need not show.

A strain moves atoms by up to 0.36 Å, and one pair of cells lies 0.18 meV per atom below what a linear response would give, so the softer constants may depend on the strain's size.

### A polycrystal's moduli

The compliance is the tensor's inverse. In 1/TPa it is:

```
    5.11    -1.88    -2.55     0.00     0.00     0.00
   -1.88     5.11    -2.55     0.00     0.00     0.00
   -2.55    -2.55    50.61     0.00     0.00     0.00
    0.00     0.00     0.00    53.10     0.00     0.00
    0.00     0.00     0.00     0.00    53.10     0.00
    0.00     0.00     0.00     0.00     0.00    11.39
```

Voigt's bound gives every grain the same strain. With A = C₁₁ + C₂₂ + C₃₃ = 500.5, B = C₁₂ + C₁₃ + C₂₃ = 130.4 and D = C₄₄ + C₅₅ + C₆₆ = 125.4 GPa, the bulk modulus is (A + 2B)/9 = 84.6 GPa and the shear modulus (A − B + 3D)/15 = 49.8 GPa. Reuss's bound gives every grain the same stress. The same sums of the compliance are A′ = 60.84, B′ = -6.98 and D′ = 117.59 per TPa, so the bulk modulus is 1/(A′ + 2B′) = 21.3 GPa and the shear modulus 15/(4A′ − 4B′ + 3D′) = 24.0 GPa.

Hill's means of the two bounds are K = 53.0 GPa and G = 36.9 GPa. Young's modulus is then 9KG/(3K + G) = 89.8 GPa, and Poisson's ratio (3K − 2G)/(6K + 2G) = 0.217. The universal index of anisotropy comes from the ratios of the bounds, as 5 × 49.758/24.036 + 84.599/21.332 − 6 = 8.32, where an isotropic solid has 0. The bounds are so far apart that the means are only a rough guide.

Pugh's ratio K/G is 1.44. The larger it is, the more easily the crystal shears for its resistance to compression.

### How it depends on direction

Written with four indices, C_ijkl is the entry of Voigt's matrix, and S_ijkl is that of the compliance above, halved for each of its two pairs of indices that is a shear. Along a unit vector n, Young's modulus is 1/(S_ijkl n_i n_j n_k n_l), and the linear compressibility, by which a pressure shortens that direction, is S_ijkk n_i n_j. The shear modulus and Poisson's ratio also depend on a second direction at right angles, so the table has their ranges. The squares of the three sound speeds are the eigenvalues of C_ijkl n_j n_l over the density. The directions are those of the conventional cell.

| direction | Young's modulus (GPa) | linear compressibility (1/TPa) | shear modulus (GPa) | Poisson's ratio | sound speeds (km/s) |
| --- | --- | --- | --- | --- | --- |
| [1 0 0] | 195.5 | 0.68 | 18.8 to 87.8 | 0.37 to 0.50 | 1.46, 3.16, 5.21 |
| [0 0 1] | 19.8 | 45.51 | 18.8 | 0.05 | 1.46, 1.46, 1.56 |
| [1 1 0] | 224.0 | 0.68 | 18.8 to 71.5 | 0.28 to 0.57 | 1.46, 2.85, 5.39 |
| [1 0 1] | 19.9 | 45.10 | 18.7 to 19.0 | 0.05 | 1.42, 1.49, 1.67 |
| [1 1 1] | 20.1 | 44.71 | 18.7 to 19.1 | 0.05 | 1.41, 1.50, 1.75 |

Over all directions, given as Cartesian unit vectors, Young's modulus runs from 19.8 GPa along (0.00, 0.00, 1.00) to 224.0 GPa along (0.71, 0.71, 0.00), and the linear compressibility runs from 0.68 per TPa along (1.00, 0.00, 0.00) to 45.51 per TPa along (0.00, 0.00, 1.00). The shear modulus runs from 16.4 to 87.8 GPa, and Poisson's ratio from 0.02 to 0.57.

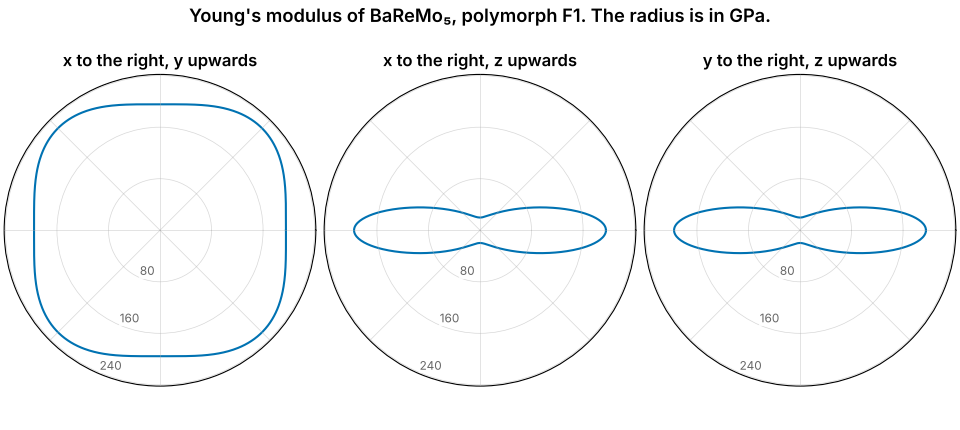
Young's modulus of polymorph F1 along each direction in the three Cartesian planes. An isotropic solid would give three equal circles. Over all directions, in these planes or not, it runs from 19.8 to 224.0 GPa.

### Sound and the Debye temperature

With the standard atomic masses, the cell's 4819.70 u in 907.62 Å³ make a density ρ of 8.818 g/cm³. In a polycrystal the longitudinal speed is √((K + 4G/3)/ρ) = 3.404 km/s and the transverse √(G/ρ) = 2.046 km/s. With these as v_l and v_t, Debye's mean speed is v = [(2/v_t³ + 1/v_l³)/3]^(−1/3) = 2.263 km/s. Averaging the single crystal's own 1/v³ over directions gives 1.890 km/s instead. With 42 atoms in the cell, Debye's wave number is k_D = (6π² N/V)^(1/3) = 1.3994 per Å, and the Debye temperature is ħ k_D v/k_B = 242 K. It governs the lattice's heat capacity at low temperatures, and ignores the optical branches.

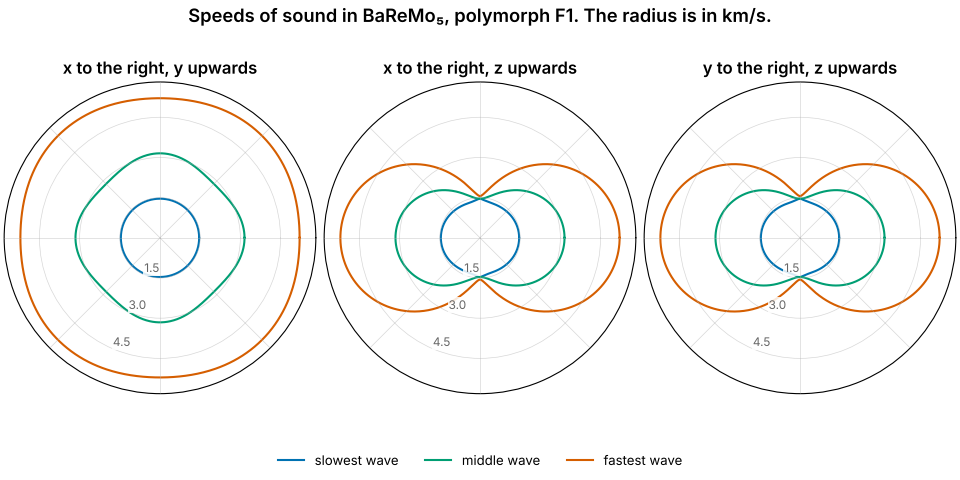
The phase speeds of the three sound waves of polymorph F1 along each direction in the three Cartesian planes. In these planes the slowest falls to 1.37 km/s, and the fastest reaches 5.39 km/s.

For error bars, the working above was repeated on 1,000 tensors. In each, every independent constant was shifted by a Gaussian draw with a standard deviation of 5.95 GPa. The noise in the pressure, 1.23 GPa, was drawn once for all the constants whose indices are both at most 3, and separately for each that has one such index. 5 of those tensors were unstable, and were left out. Half the range that holds the middle 68% of the results gives K = 53.0 ± 3.8 GPa, G = 36.9 ± 3.9 GPa, a Young's modulus of 89.8 ± 8.2 GPa, a Poisson's ratio of 0.217 ± 0.023, a longitudinal speed of 3.40 ± 0.12 km/s, a transverse speed of 2.05 ± 0.11 km/s and a Debye temperature of 242 ± 12 K. These leave out the uncertainty of Hill's mean itself, which the bounds put within ±31.6 GPa for K and ±12.9 GPa for G.

### Films

A film that is held to a substrate has an equal strain e in its plane and no stress on its faces. Its energy per volume is M e², where M is the plane's biaxial modulus, and its strain along the normal is proportional to e. The tensor gives these for the low-index planes:

| plane | biaxial modulus (GPa) | normal strain over e | energy at a misfit of 2% (meV/atom) |
| --- | --- | --- | --- |
| (1 0 0) | 120.5 | -0.47 | 6.5 |
| (0 0 1) | 309.4 | -1.58 | 16.7 |
| (1 1 0) | 137.1 | -0.38 | 7.4 |
| (1 0 1) | 120.7 | -0.47 | 6.5 |
| (1 1 1) | 137.2 | -0.38 | 7.4 |

### How far to trust it

These are the constants of a perfect crystal at 0 K without vibrations. Warming usually softens a crystal, and pores soften a polycrystal much more. No error bar here covers the functional's own error.

Further known sources of error: the size of the finite steps or strains; the mesh of k-points or wave vectors.
